# The orderings of K6CaPbSe4O12F2 on framework F1

The nominal charges in K6CaPbSe4O12F2 are K +1, Ca +2, Pb +2, Se +4, O -2 and F -1. This lists ways in which its elements can be arranged on one framework, each relaxed, atoms and cell together. These energies come from a learned interatomic potential, not from DFT, and are for static structures at zero pressure.

Framework F1 was taken from state S1. In its cell of 52 atoms, K, Ca and Pb share sites, which gives 10920 arrangements. With the shared sites taken as alike it has space group P-1, and 2 symmetry operations map the cell on itself. 1409 distinct ones were relaxed. A lattice cluster expansion proposed most of them, by importance sampling, but every energy is the potential's own. In 1 the atoms left the framework as they relaxed.

The mean cell, in Å and degrees: a 7.385, b 8.795, c 14.843, α 76.1, β 81.3, γ 75.6
Its other atoms, in fractional coordinates:
Se 0.842 0.657 0.911
Se 0.181 0.339 0.571
Se 0.339 0.660 0.658
Se 0.676 0.343 0.822
Se 0.189 0.340 0.069
Se 0.346 0.664 0.156
Se 0.697 0.328 0.324
Se 0.843 0.651 0.412
O 0.063 0.231 0.540
O 0.298 0.214 0.652
O 0.337 0.361 0.977
O 0.705 0.728 0.830
O 0.170 0.640 0.741
O 0.903 0.811 0.920
O 0.586 0.205 0.807
O 0.803 0.254 0.906
O 0.835 0.357 0.730
O 0.240 0.785 0.579
O 0.694 0.625 0.004
O 0.446 0.760 0.692
O 0.104 0.202 0.060
O 0.326 0.256 0.145
O 0.346 0.358 0.483
O 0.732 0.775 0.331
O 0.187 0.650 0.249
O 0.970 0.753 0.440
O 0.570 0.271 0.281
O 0.781 0.183 0.385
O 0.865 0.353 0.242
O 0.217 0.748 0.072
O 0.680 0.640 0.500
O 0.433 0.807 0.168
F 0.270 0.991 0.866
F 0.754 0.996 0.612
F 0.265 0.993 0.363
F 0.764 0.005 0.118
The shared sites:
1 0.509 0.000 0.993
2 0.681 0.320 0.581
3 0.022 0.004 0.736
4 0.178 0.325 0.826
5 0.523 0.991 0.745
6 0.349 0.674 0.902
7 0.511 0.994 0.493
8 0.346 0.667 0.402
9 0.680 0.328 0.077
10 0.021 0.992 0.239
11 0.849 0.670 0.154
12 0.518 0.005 0.241
13 0.011 0.001 0.990
14 0.012 0.996 0.487
15 0.838 0.666 0.656
16 0.193 0.331 0.321

Each line gives the elements on the shared sites in that order, the space group before relaxing if it isn't P1, the number of arrangements that symmetry makes the same as this one, the relaxed volume in Å³/atom, and the energy in meV per atom above the lowest state of K6CaPbSe4O12F2 that the search found. These are the 100 lowest of the 1409, in no order.

K Pb K K Ca K K K K K K Ca Pb K K K, ×2, 16.97, +6.2
K K K K K K K K K K K Ca Pb Ca Pb K, ×2, 16.93, +5.1
K Pb K K Ca K K Pb K K K K Ca K K K, ×2, 16.91, +5.1
K K K K Ca K K K Pb K Pb Ca K K K K, ×2, 17.00, +8.0
K K K K K Pb K K K K Pb K Ca Ca K K, ×2, 16.92, +4.7
K K K K Ca K K K K K Pb Pb K Ca K K, ×2, 16.94, +9.3
K K K K K K Pb K K K K Ca Ca K Pb K, ×2, 16.91, +9.8
K K K K Ca Pb K K K K Pb Ca K K K K, ×2, 16.90, +8.7
K K Pb K K K K K K K K K Ca Ca K Pb, ×2, 17.12, +11.0
K K K K Pb K K K K K K K Ca Ca K Pb, ×2, 16.96, +6.2
K K K K Ca Pb K K Pb K K Ca K K K K, P-1, ×1, 16.97, +3.5
K K K K Ca K K K K K Pb K Ca K K Pb, ×2, 16.91, +5.1
K K K Pb K Pb K K K K K K Ca Ca K K, ×2, 16.99, +8.0
K Pb K K Ca K K K K K K K Ca Pb K K, ×2, 17.00, +8.1
K K K K Pb Pb K K K K K Ca K Ca K K, ×2, 16.95, +8.0
K K K K Ca K K K Pb K K K Ca K K Pb, ×2, 16.82, +9.2
K Pb K K Ca K Pb K K K K K Ca K K K, ×2, 17.02, +8.8
K K K K Ca Pb K K K K Pb K K Ca K K, ×2, 16.86, +3.5
K K K K Pb K K K Pb K K Ca K Ca K K, ×2, 16.93, +5.1
K K K Pb K K K K K K Pb K Ca Ca K K, P-1, ×1, 17.02, 0.0
K K K K Ca K K K Pb K Pb K K Ca K K, ×2, 17.04, +4.3
K K K K K K K Pb K K K Ca Ca K Pb K, ×2, 17.06, +8.4
K Pb K K Ca K K K K Pb K Ca K K K K, ×2, 16.98, +11.0
K K Pb K K K K K Pb K K Ca K Ca K K, ×2, 17.05, +8.7
K K K K Pb K K K K K K Ca K Ca Pb K, ×2, 17.02, +9.9
K K K K Ca K K K K Pb K K K Ca K Pb, ×2, 16.98, +9.6
K K K K Ca K Pb K Pb K K Ca K K K K, ×2, 17.10, +8.0
K Pb K K Ca K K K K K K Ca K K K Pb, ×2, 17.08, +8.7
K K K K K K K K K K K Ca K Ca Pb Pb, ×2, 17.02, +10.8
K K K Pb K K K K K K K Ca Ca Pb K K, ×2, 16.93, +5.1
K K K Pb K K K K K K K K Ca Ca Pb K, ×2, 16.97, +3.5
K K K Pb Ca K K Pb K K K Ca K K K K, ×2, 16.98, +6.9
Pb K K K Ca K K K K K K K K Ca K Pb, ×2, 17.05, +8.6
K K K K Ca K K Pb Pb K K K K Ca K K, ×2, 17.02, +9.8
K K K K K K K K Pb K K Ca Ca K Pb K, ×2, 16.93, +11.4
Pb K K K K K K K Pb K K Ca K Ca K K, ×2, 16.98, +9.5
K Pb K K K K K K K K K K Ca Ca K Pb, ×2, 17.10, +8.2
K K K K Ca Pb K K K K K Ca K Pb K K, ×2, 16.97, +6.2
K Pb K K K K K K K K K Ca Ca K K Pb, ×2, 16.82, +9.2
K K K K K K K K Pb K K Ca Ca Pb K K, ×2, 16.98, +11.1
K K K K Ca K K Pb Pb K K Ca K K K K, ×2, 17.02, 0.0
K K K Pb K K K Pb K K K Ca Ca K K K, ×2, 16.96, +5.5
K K K K Ca K K K K K K K Ca Pb K Pb, ×2, 17.05, +6.1
K K K K K Pb K K K K K Ca Pb Ca K K, ×2, 16.93, +9.3
K Pb K K Ca Pb K K K K K K Ca K K K, ×2, 17.03, +10.8
K K K K Ca Pb K Pb K K K Ca K K K K, ×2, 16.90, +3.0
Pb K K K K K K K K K K K Ca Ca K Pb, ×2, 16.99, +11.0
K K K K K K K K Pb K K Ca Pb Ca K K, ×2, 17.03, +9.9
K K K K K K K Pb K K Pb K Ca Ca K K, ×2, 16.95, +6.1
K K K K K Pb K K K K K Ca Ca Pb K K, ×2, 17.00, +10.6
K K K K K K K K K Pb K Ca Ca K Pb K, ×2, 16.98, +9.9
K Pb K K Ca K K Pb K K K Ca K K K K, P-1, ×1, 16.97, +3.5
K K K K K Pb K K Pb K K Ca K Ca K K, ×2, 16.93, +7.8
K Pb K K K K Pb K K K K Ca Ca K K K, ×2, 17.18, +9.6
K K K K Pb K K K K K K Pb Ca Ca K K, P-1, ×1, 16.99, +10.2
K K K K Ca Pb K K K K K K K Ca K Pb, ×2, 16.96, +5.4
K K K K Ca K K K Pb K K K K Ca K Pb, ×2, 16.86, +3.5
K K K Pb K K K K K K K K Ca Ca K Pb, ×2, 16.89, +3.0
K K Pb Pb K K K K K K K Ca Ca K K K, ×2, 16.98, +9.5
K K K K Ca K K K Pb K K Ca K K K Pb, ×2, 16.98, +7.9
K K K Pb Pb K K K K K K Ca Ca K K K, ×2, 17.03, +9.9
K K K K Ca K K Pb K K K K Ca Pb K K, ×2, 16.93, +9.7
K K K Pb Ca K K K K K Pb K Ca K K K, ×2, 17.06, +10.9
K K K K K Pb K K K K K K Ca Ca K Pb, ×2, 17.06, +10.1
K K K K Ca K K K K K K Ca Pb Pb K K, P-1, ×1, 17.00, +10.2
Pb K K K Ca K K Pb K K K Ca K K K K, ×2, 17.12, +9.7
K K K K Ca Pb K K K K K Ca K K K Pb, ×2, 16.96, +6.8
K K K Pb K K K K K K Pb Ca K Ca K K, ×2, 17.03, +11.1
K K K K K K K K Pb K K K Ca Ca K Pb, ×2, 17.07, +9.8
K K K K Ca K K K Pb K K Pb Ca K K K, ×2, 16.99, +10.5
K K K K Pb K K K K K Pb K Ca Ca K K, ×2, 16.96, +6.2
K Pb K K K K K K K K K Ca Ca K Pb K, ×2, 17.05, +4.3
K K K K Ca K K Pb K Pb K Ca K K K K, ×2, 17.02, +11.3
K K Pb K Ca Pb K K K K K Ca K K K K, ×2, 17.00, +10.4
K K K K Ca K K Pb K K K Ca K K K Pb, ×2, 17.05, +8.4
K K K K Pb K K K K K K K Ca Ca Pb K, ×2, 17.03, +10.5
K K K K K K K K K K K K Ca Ca Pb Pb, P-1, ×1, 17.01, 0.0
K K K K Ca K Pb K Pb K K K Ca K K K, ×2, 16.97, +11.3
K K K K Ca K Pb K K K Pb K Ca K K K, ×2, 16.95, +9.3
K K K K Pb K K K K K K Ca Ca Pb K K, ×2, 16.94, +8.9
K Pb K K Ca Pb K K K K K K K Ca K K, ×2, 17.03, +10.7
K K K K K K K K K K K Ca Ca Pb K Pb, ×2, 16.99, +10.5
K K K K Ca Pb K K K Pb K Ca K K K K, ×2, 17.01, +7.8
K Pb K Pb Ca K K K K K K Ca K K K K, ×2, 16.99, +7.9
K K K Pb K K K K K K K Ca K Ca Pb K, ×2, 16.93, +7.8
Pb K K K K K K K K K Pb K Ca Ca K K, ×2, 17.01, +10.4
K K K K Ca K K Pb K K K Pb Ca K K K, ×2, 17.05, +6.1
K K K K Pb K K K K K K Ca Pb Ca K K, ×2, 16.93, +8.8
K K K K Ca K K K K K K Ca K K Pb Pb, P-1, ×1, 16.98, +9.9
K K K K K K K Pb K K K K Ca Ca K Pb, ×2, 17.05, +8.4
K K K K Ca K K K K K Pb K Pb Ca K K, ×2, 16.90, +5.5
K K K K Ca K K Pb K K Pb K Ca K K K, ×2, 16.84, +3.8
K K K K Pb K K Pb K K K Ca Ca K K K, ×2, 16.93, +5.1
K K Pb K K K K Pb K K K Ca Ca K K K, ×2, 16.96, +11.0
K K K Pb K K K K K Pb K K Ca Ca K K, ×2, 17.02, +8.5
K K K K Ca K K K K Pb K K Ca K K Pb, ×2, 17.16, +9.5
K K K K Pb K K K K K K Ca Ca K Pb K, ×2, 16.93, +9.6
K K K K K K K K K K K Ca Ca K Pb Pb, ×2, 16.84, +7.1
K Pb K K K K K K K K Pb K Ca Ca K K, ×2, 16.96, +6.2
K K K K Ca K K K K K Pb K Ca K Pb K, ×2, 16.90, +10.7

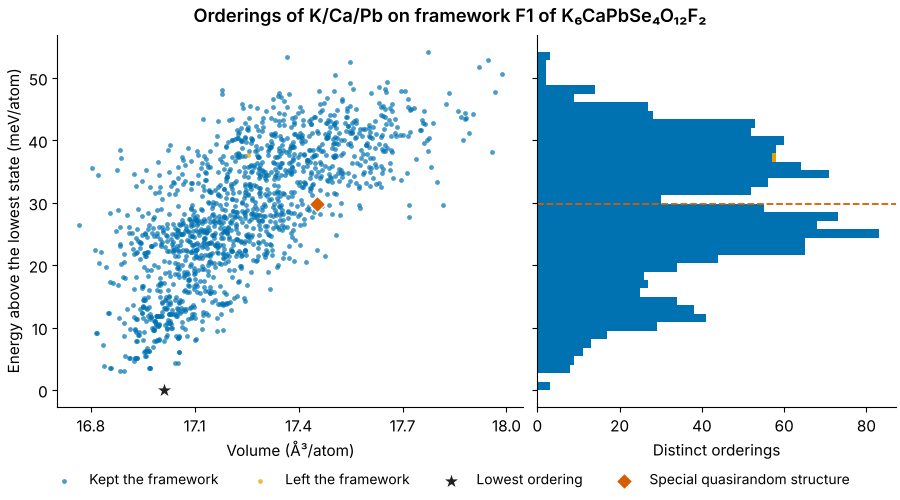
A sample of 1,409 orderings of K/Ca/Pb in the 52-atom cell of framework F1, weighted towards low energies, lies from 0.0 to +54.2 meV/atom once relaxed. The special quasirandom structure lies at +29.8. In 1 the atoms left the framework.
